# The orderings of CeCr2AgO8 on framework F2

The nominal charges in CeCr2AgO8 are Ce +3, Cr +6, Ag +1 and O -2. This lists ways in which its elements can be arranged on one framework, each relaxed, atoms and cell together. These energies come from a learned interatomic potential, not from DFT, and are for static structures at zero pressure.

Framework F2 was taken from state S5. In its cell of 48 atoms, Ag and Ce share sites, which gives 70 arrangements. With the shared sites taken as alike it has space group P21/c, and 8 symmetry operations map the cell on itself. Symmetry leaves 13 distinct ones, and all were relaxed.

The mean cell, in Å and degrees: a 8.367, b 9.781, c 9.767, α 94.0, β 114.1, γ 114.0
Its other atoms, in fractional coordinates:
Cr 0.798 0.672 0.508
Cr 0.200 0.826 0.991
Cr 0.703 0.745 0.079
Cr 0.299 0.757 0.424
Cr 0.800 0.175 0.007
Cr 0.199 0.324 0.492
Cr 0.698 0.239 0.575
Cr 0.301 0.260 0.925
O 0.230 0.893 0.397
O 0.767 0.606 0.103
O 0.889 0.918 0.193
O 0.118 0.585 0.306
O 0.527 0.718 0.123
O 0.485 0.792 0.389
O 0.262 0.849 0.850
O 0.736 0.651 0.649
O 0.877 0.858 0.511
O 0.127 0.642 0.988
O 0.978 0.632 0.536
O 0.017 0.862 0.962
O 0.612 0.555 0.337
O 0.385 0.945 0.163
O 0.617 0.739 0.892
O 0.379 0.761 0.610
O 0.240 0.401 0.901
O 0.765 0.101 0.600
O 0.880 0.411 0.693
O 0.116 0.089 0.808
O 0.510 0.206 0.605
O 0.484 0.290 0.889
O 0.263 0.346 0.352
O 0.738 0.152 0.147
O 0.880 0.360 0.011
O 0.116 0.139 0.488
O 0.980 0.135 0.035
O 0.018 0.364 0.462
O 0.616 0.058 0.835
O 0.383 0.441 0.664
O 0.623 0.235 0.388
O 0.381 0.264 0.111
The shared sites:
1 0.234 0.090 0.247
2 0.770 0.412 0.252
3 0.267 0.002 0.661
4 0.732 0.498 0.840
5 0.230 0.589 0.747
6 0.767 0.910 0.753
7 0.270 0.502 0.161
8 0.732 0.000 0.339

Each line gives the elements on the shared sites in that order, the space group before relaxing if it isn't P1, the number of arrangements that symmetry makes the same as this one, the relaxed volume in Å³/atom, and the energy in meV per atom above the lowest state of CeCr2AgO8 that the search found. 

Ce Ce Ag Ag Ce Ce Ag Ag, P-1, ×2, 13.12, +4.2
Ag Ce Ag Ce Ag Ce Ag Ce, P21, ×2, 13.12, +8.5
Ag Ce Ag Ce Ag Ce Ce Ag, ×8, 13.27, +9.0
Ag Ag Ag Ce Ce Ce Ce Ag, Cc, ×4, 13.29, +3.7
Ag Ce Ce Ag Ce Ag Ag Ce, P-1, ×4, 13.40, +1.9
Ce Ag Ag Ce Ce Ce Ag Ag, ×8, 13.31, +7.6
Ag Ce Ag Ce Ce Ag Ag Ce, ×8, 13.31, +9.1
Ag Ce Ag Ag Ce Ce Ag Ce, ×8, 13.27, +5.0
Ag Ce Ag Ag Ce Ag Ce Ce, Cc, ×4, 13.52, +3.3
Ag Ce Ag Ag Ce Ce Ce Ag, ×8, 13.32, +7.8
Ag Ce Ag Ce Ce Ce Ag Ag, ×8, 13.20, +6.6
Ag Ce Ag Ce Ce Ag Ce Ag, P-1, ×4, 13.53, +3.7
Ce Ag Ag Ce Ce Ag Ag Ce, Pc, ×2, 13.39, +15.8

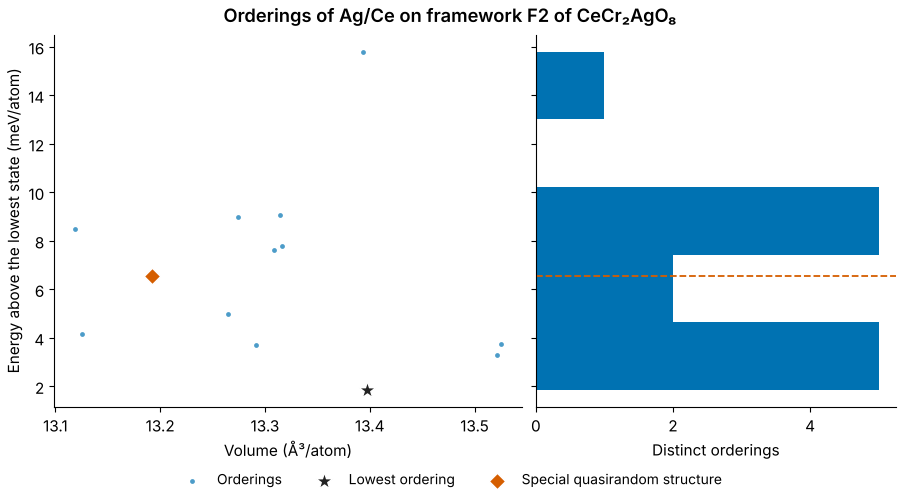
The 13 distinct orderings of Ag/Ce in the 48-atom cell of framework F2 lie from +1.9 to +15.8 meV/atom once relaxed. The special quasirandom structure lies at +6.6. The mean over all arrangements is +6.7.
